# Inelastic neutron scattering: Ca2Sn5I2O6, polymorph S2

The nominal charges in Ca2Sn5I2O6 are Ca +2, Sn +2, I -1 and O -2.

The phonons here are calculated in the learned interatomic potential that was used for the structure search.

A neutron that creates a phonon loses that phonon's energy, so the scattering at each momentum transfer Q maps the spectrum. For one mode of angular frequency ω and eigenvector e, the strength is |Σ b·exp(−Q·U·Q/2)·(Q·e)/√m|²·(n + 1)·ħ/(2ω). Σ runs over the primitive cell's N atoms, b is the natural element's coherent scattering length in pymatgen's table, U the atom's mean square displacement, m its mass and n the mode's occupation. The dynamical matrix is taken at Q with the atoms' positions in its phases, so e already holds the phase factor through which the atoms interfere. S(Q, E) is the sum of the strengths in an energy bin, averaged over the directions of Q, and divided by N and by the bin's width. Modes under 0.1 THz are left out.

## Polymorph S2

The phonons are the learned potential's, from a supercell of 1980 atoms. In each of 40 shells of Q, 0.25 1/Å thick, 100 vectors were drawn at random. The table gives S(Q, E) in thousandths of fm² per meV and atom, averaged over ranges of Q in 1/Å. Empty rows are skipped. Below the optical modes the scattering comes from few of the vectors, and is the least sure. Warming fills the low modes, but its thermal factor also weakens every one-phonon line, so the warm spectrum can lie under the cold one at high energies.

| Energy (meV) | 20 K, Q 0 to 2 | 20 K, Q 2 to 4 | 20 K, Q 4 to 6 | 20 K, Q 6 to 8 | 20 K, Q 8 to 10 | 300 K, Q 2 to 10 |
| --- | --- | --- | --- | --- | --- | --- |
| 0.0 to 2.4 | 2.8 | 31.7 | 52.4 | 118.0 | 201.9 | 448.9 |
| 2.4 to 4.7 | 7.1 | 71.4 | 154.9 | 293.6 | 451.0 | 642.3 |
| 4.7 to 7.1 | 2.5 | 29.1 | 62.9 | 125.2 | 176.9 | 198.4 |
| 7.1 to 9.4 | 3.0 | 32.8 | 72.1 | 144.8 | 218.8 | 187.7 |
| 9.4 to 11.8 | 2.6 | 29.8 | 63.6 | 129.0 | 192.2 | 144.4 |
| 11.8 to 14.1 | 1.8 | 21.6 | 43.1 | 89.1 | 136.6 | 87.2 |
| 14.1 to 16.5 | 2.0 | 19.6 | 44.3 | 88.1 | 128.6 | 71.7 |
| 16.5 to 18.9 | 0.8 | 8.4 | 18.2 | 34.9 | 54.7 | 29.6 |
| 18.9 to 21.2 | 0.6 | 6.6 | 14.8 | 27.8 | 42.3 | 20.7 |
| 21.2 to 23.6 | 2.0 | 14.8 | 35.7 | 62.8 | 91.1 | 40.0 |
| 23.6 to 25.9 | 0.9 | 7.5 | 19.2 | 34.2 | 48.7 | 20.8 |
| 25.9 to 28.3 | 1.2 | 8.4 | 21.7 | 42.8 | 58.8 | 24.5 |
| 28.3 to 30.7 | 0.5 | 4.9 | 10.6 | 23.1 | 32.2 | 12.4 |
| 30.7 to 33.0 | 0.7 | 6.9 | 17.1 | 30.1 | 45.6 | 18.5 |
| 33.0 to 35.4 | 1.2 | 8.1 | 22.9 | 38.3 | 56.3 | 21.7 |
| 35.4 to 37.7 | 0.7 | 4.5 | 11.8 | 22.6 | 31.1 | 12.5 |
| 37.7 to 40.1 | 0.6 | 6.3 | 16.4 | 26.9 | 40.2 | 15.2 |
| 40.1 to 42.4 | 1.6 | 10.0 | 25.7 | 44.3 | 69.4 | 24.3 |
| 42.4 to 44.8 | 0.9 | 6.0 | 18.0 | 30.8 | 40.9 | 14.5 |
| 44.8 to 47.2 | 2.0 | 11.9 | 32.8 | 52.8 | 79.3 | 28.0 |
| 47.2 to 49.5 | 1.5 | 8.4 | 22.2 | 39.4 | 56.1 | 19.3 |
| 49.5 to 51.9 | 0.9 | 6.4 | 17.4 | 29.0 | 41.1 | 14.7 |
| 51.9 to 54.2 | 1.0 | 6.7 | 17.8 | 31.3 | 44.8 | 15.1 |
| 54.2 to 56.6 | 0.7 | 4.3 | 12.5 | 21.6 | 30.3 | 10.5 |
| 56.6 to 59.0 | 0.8 | 5.1 | 13.9 | 22.6 | 33.4 | 10.6 |
| 59.0 to 61.3 | 0.5 | 3.1 | 7.7 | 14.4 | 18.5 | 6.5 |
| 61.3 to 63.7 | 0.8 | 4.0 | 11.2 | 18.6 | 29.2 | 9.3 |
| 63.7 to 66.0 | 0.5 | 2.9 | 8.4 | 14.9 | 19.4 | 6.9 |
| 66.0 to 68.4 | 0.6 | 3.3 | 9.0 | 15.3 | 22.5 | 7.5 |
| 68.4 to 70.7 | 0.9 | 3.5 | 10.0 | 17.4 | 24.0 | 7.9 |
| 70.7 to 73.1 | 1.1 | 5.2 | 14.2 | 22.8 | 34.5 | 11.2 |
| 73.1 to 75.5 | 0.2 | 1.1 | 2.5 | 3.9 | 6.6 | 1.9 |
| 75.5 to 77.8 | 0.0 | 0.1 | 0.0 | 0.1 | 0.2 | 0.1 |
| 87.2 to 89.6 | 0.8 | 3.8 | 9.4 | 17.5 | 26.0 | 7.0 |
| 89.6 to 92.0 | 0.0 | 0.1 | 0.6 | 0.5 | 1.5 | 0.3 |

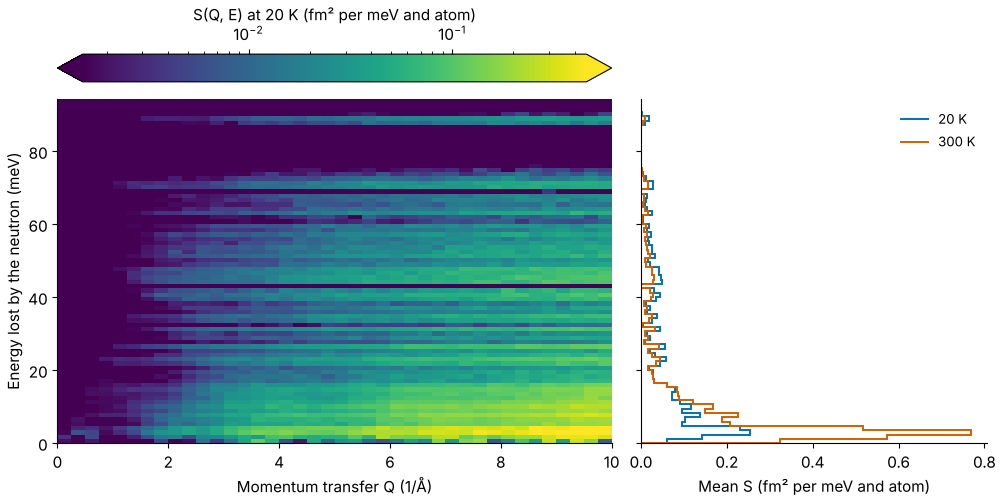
The coherent one-phonon scattering by a powder of S2 at 20 K (left, on a logarithmic scale), and its mean over Q from 2 to 10 1/Å at two temperatures (right). The speckle comes from sampling 100 vectors in each shell of Q.

These are the peaks of the mean spectrum at 20 K. A peak is a bin, 1.18 meV wide, that stands over three combined standard errors above the dip between it and any higher one. The search starts after the first bin that lies wholly above 0.1 THz, and at most the ten highest are listed.

| Energy (meV) | THz | S (fm² per meV and atom) | Standard error of S over ten batches of directions |
| --- | --- | --- | --- |
| 2.9 | 0.71 | 0.2548 | ±0.0068 |
| 7.7 | 1.85 | 0.1377 | ±0.0023 |
| 10.0 | 2.42 | 0.1159 | ±0.0019 |
| 14.7 | 3.56 | 0.0789 | ±0.0011 |
| 23.0 | 5.56 | 0.0588 | ±0.0012 |
| 26.5 | 6.41 | 0.0561 | ±0.0008 |
| 31.2 | 7.55 | 0.0448 | ±0.0004 |
| 34.8 | 8.41 | 0.0364 | ±0.0009 |
| 40.7 | 9.84 | 0.0438 | ±0.0011 |
| 44.2 | 10.69 | 0.0479 | ±0.0010 |

## Limits

As a test, six supercells were drawn from the harmonic phonons' own distribution of displacements, with zero-point motion. This is the rms force that the harmonic constants miss in them, as a share of the whole, at the first of 100, 300 and 600 K where it passes 40%. The test's supercell is smaller than the phonons', and has harmonic constants of its own. A large share need not shift an element's mean frequency much.

| T (K) | All atoms of S2 | O | Ca | Sn | I |
| --- | --- | --- | --- | --- | --- |
| 600 | 35% | 35% | 38% | 33% | 42% |

The bars cover the sampling alone. Incoherent scattering, absorption, scattering by several phonons and the modes' widths are left out, as is which Q and E an instrument can reach. With the force constants interpolated between the supercell's own wave vectors, S2 has imaginary modes down to 0.33i THz, which are left out of any sum that meets them. At q = (0, −1/5, 0) in the conventional cell's reciprocal axes, interpolation gives 0.33i THz, and a supercell that holds that wave vector gives 0.15 THz. So that mode is an artefact of the interpolation. False softness tends to overstate the atoms' thermal motion, and makes other values that hang on the lowest modes less sure. For I in S2 42% of the rms force isn't harmonic at 600 K, so that element's motion is rough from there. No separate long-range electric term is added to the phonons, so the splitting of longitudinal from transverse optical modes is missing at Γ and rough near it.
